# The search for the structures of FeCuNiO3

The nominal charges in FeCuNiO3 are Fe +2, Cu +2, Ni +2 and O -2. A search relaxed 30719 starts, in cells of up to 60 atoms, and found 2723 distinct states, numbered from the lowest. These energies come from a learned interatomic potential, not from DFT, and are for static structures at zero pressure. They are in meV per atom above the lowest state. A structure is given by its space group, its conventional cell in Å and degrees, and one atom of each site, with its Wyckoff position and fractional coordinates. Wave vectors and meshes refer to the primitive cell that was calculated, which isn't always the one printed. An atom's neighbours are those within 1.2 times the distance of its nearest, with each distance scaled by the two atoms' covalent radii, and any within the sum of those radii.

## The course of the search

Of the states, 95 lie within 5 meV/atom of the lowest, 271 within 10, 475 within 25, 965 within 50 and 1432 within 100. After the first search, 3 more lineages each began from starts of their own, and then all were merged. Before the merger the first search ended at 0.0 meV/atom, and the others at +0.6, +0.8 and +0.6. No start reached the lowest state directly: it came from changing or reordering another. Within 50 meV/atom of it, starts reached 963 states, 697 of them only once and 64 twice. By the Chao1 estimate about 3732 more in that range were missed.

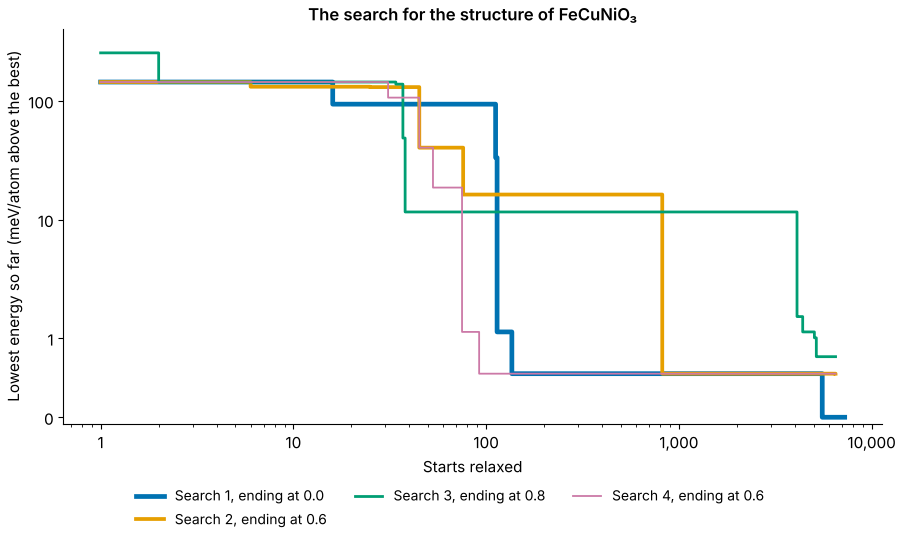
The lowest energy against the number of starts in 4 independent searches, which ended at 0.0, 0.6, 0.8 and 0.6 meV/atom above the lowest state. They were then merged, and 3,960 more starts, not shown, found nothing lower. The energy axis is linear up to 1 meV/atom and logarithmic above.

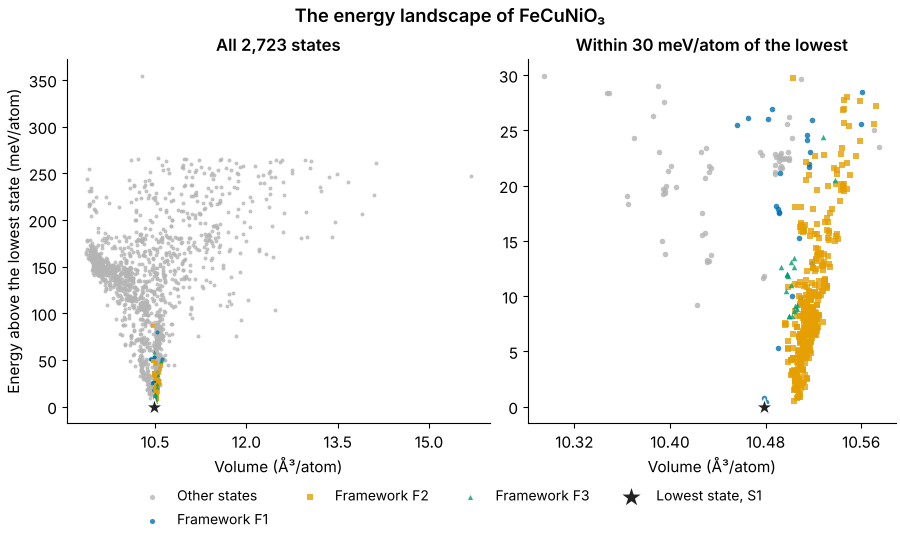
The energy and volume of the 2,723 states that the search relaxed fully, of which 501 lie within 30 meV/atom of the lowest. The lowest, S1, has space group C2/m and 10.48 Å³/atom. Only the lower starts were followed to the end, so high states are under-counted. A framework's colour marks any state that loosely matches its geometry, in a cell of any size.

## The low-lying structures

S1, with 24 atoms in the cell that was calculated:
C2/m; a 32.416, b 2.999, c 5.181, α 90.0, β 93.0, γ 90.0
Fe 4i 0.327 0.000 0.108
Fe 2d 0.000 0.500 0.500
Fe 2a 0.000 0.000 0.000
Cu 4i 0.089 0.500 0.196
Cu 4i 0.412 0.500 0.306
Ni 4i 0.175 0.000 0.390
Ni 4i 0.250 0.500 0.252
O 4i 0.214 0.500 0.579
O 4i 0.145 0.500 0.209
O 4i 0.355 0.500 0.282
O 4i 0.032 0.500 0.178
O 4i 0.468 0.500 0.324
O 4i 0.213 0.000 0.063
Fe has 6 O at 1.92–2.15 Å; Cu has 2 O at 1.83–1.84 Å; Ni has 6 O at 1.99–2.16 Å.
Volume 10.48 Å³/atom. Energy 0.0 meV/atom.
By those neighbours, the Fe polyhedra share edges with one another and form chains and sheets; no two Cu share an anion; the Ni polyhedra share corners and edges with one another and form sheets. All the bonds between cations and anions together form a three-dimensional network.

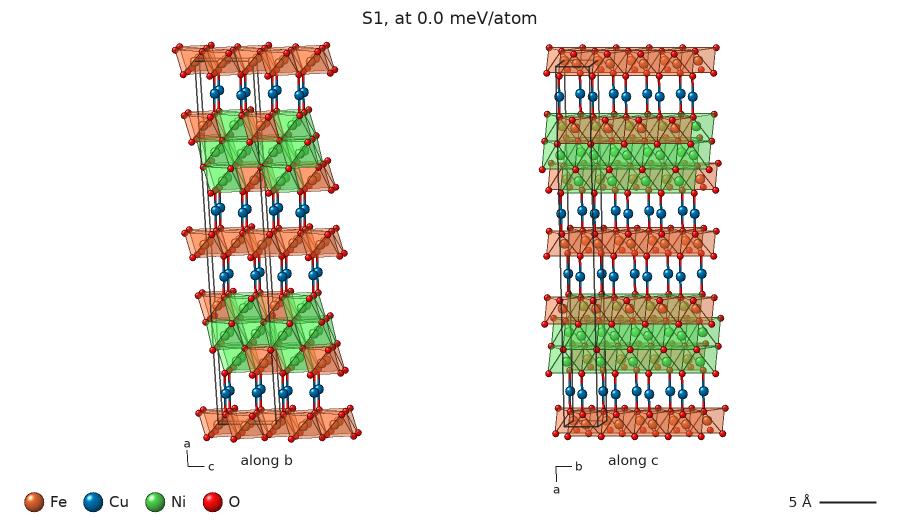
S1, at 0.0 meV/atom, seen along b (left) and along c (right), with its conventional cell outlined. Polyhedra are drawn round Fe and Ni.

S2, with 48 atoms in the cell that was calculated:
P1; a 5.986, b 5.993, c 16.279, α 84.7, β 84.7, γ 60.0
Fe 0.107 0.610 0.346
Fe 0.999 0.501 0.000
Fe 0.108 0.110 0.346
Fe 0.890 0.391 0.654
Fe 0.999 0.000 0.000
Fe 0.390 0.891 0.654
Fe 0.500 0.500 0.999
Fe 0.500 0.000 0.000
Cu 0.804 0.804 0.177
Cu 0.696 0.697 0.823
Cu 0.304 0.304 0.176
Cu 0.196 0.197 0.824
Cu 0.304 0.804 0.176
Cu 0.196 0.697 0.823
Cu 0.803 0.304 0.177
Cu 0.696 0.197 0.822
Ni 0.892 0.892 0.650
Ni 0.749 0.752 0.499
Ni 0.251 0.250 0.500
Ni 0.608 0.608 0.350
Ni 0.250 0.749 0.501
Ni 0.609 0.108 0.350
Ni 0.392 0.392 0.650
Ni 0.747 0.250 0.500
O 0.934 0.425 0.427
O 0.790 0.783 0.291
O 0.713 0.713 0.710
O 0.066 0.568 0.573
O 0.822 0.823 0.064
O 0.677 0.678 0.936
O 0.935 0.927 0.427
O 0.281 0.287 0.290
O 0.214 0.213 0.710
O 0.073 0.075 0.573
O 0.323 0.323 0.063
O 0.176 0.178 0.937
O 0.422 0.433 0.428
O 0.280 0.787 0.290
O 0.218 0.718 0.709
O 0.575 0.574 0.572
O 0.323 0.823 0.063
O 0.176 0.678 0.936
O 0.420 0.932 0.427
O 0.790 0.282 0.291
O 0.718 0.218 0.709
O 0.569 0.067 0.572
O 0.822 0.323 0.064
O 0.677 0.178 0.936
Fe has 6 O at 1.91–2.17 Å; Cu has 2 O at 1.83–1.84 Å; Ni has 6 O at 1.99–2.16 Å.
Volume 10.48 Å³/atom. Energy +0.4 meV/atom.
By those neighbours, the Fe polyhedra share edges with one another and form chains and sheets; no two Cu share an anion; the Ni polyhedra share corners and edges with one another and form sheets. All the bonds between cations and anions together form a three-dimensional network.

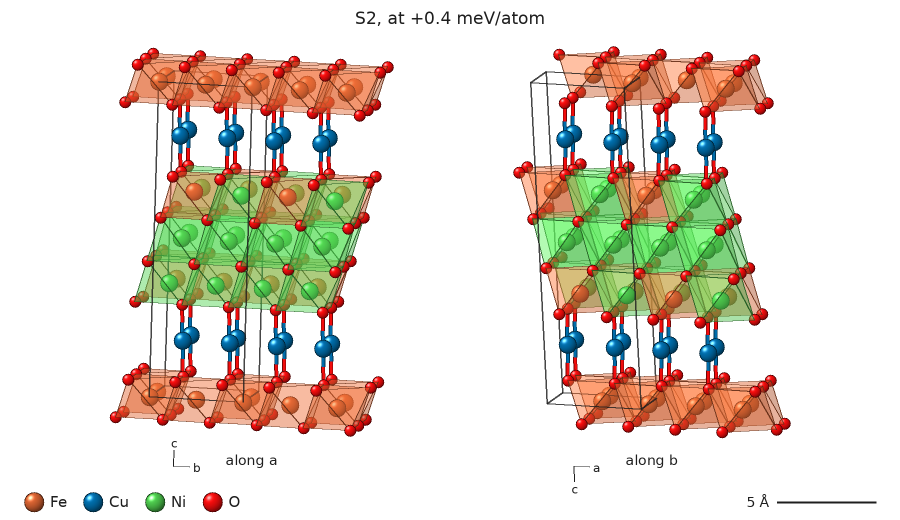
S2, at +0.4 meV/atom, seen along a (left) and along b (right), with its conventional cell outlined. Polyhedra are drawn round Fe and Ni.

S3, with 12 atoms in the cell that was calculated:
P21/m; a 5.189, b 3.004, c 8.268, α 90.0, β 102.1, γ 90.0
Fe 2e 0.030 0.250 0.336
Cu 2e 0.255 0.250 0.003
Ni 2e 0.467 0.250 0.652
O 2e 0.173 0.250 0.775
O 2e 0.766 0.250 0.501
O 2e 0.324 0.250 0.230
Fe has 6 O at 1.91–2.14 Å; Cu has 2 O at 1.83–1.84 Å; Ni has 6 O at 1.99–2.18 Å.
Volume 10.50 Å³/atom. Energy +0.6 meV/atom.
By those neighbours, the Fe polyhedra share edges with one another and form chains; no two Cu share an anion; the Ni polyhedra share edges with one another and form chains. All the bonds between cations and anions together form a three-dimensional network.

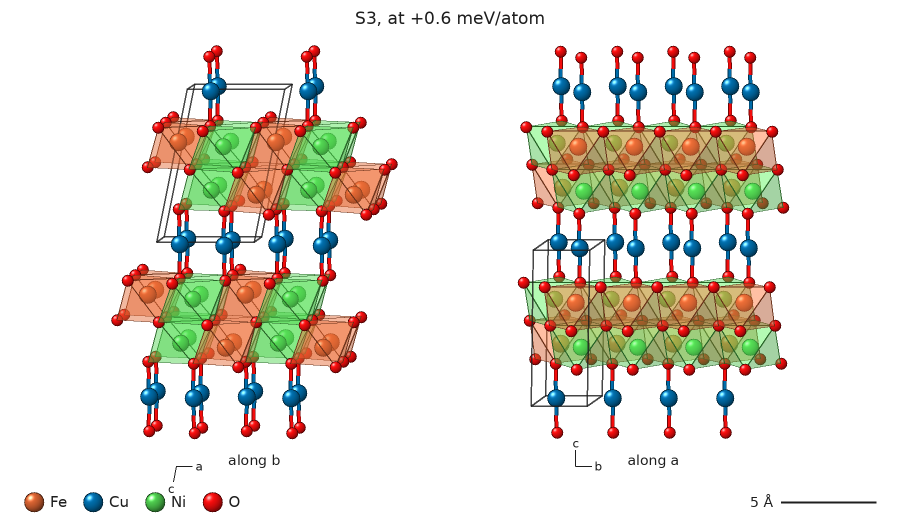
S3, at +0.6 meV/atom, seen along b (left) and along a (right), with its conventional cell outlined. Polyhedra are drawn round Fe and Ni.

S4, with 36 atoms in the cell that was calculated:
P-1; a 3.004, b 5.190, c 24.443, α 96.0, β 93.5, γ 90.0
Fe 2i 0.057 0.727 0.612
Fe 2i 0.611 0.609 0.721
Fe 2i 0.223 0.558 0.945
Cu 1b 0.000 0.000 0.500
Cu 1h 0.500 0.500 0.500
Cu 2i 0.168 0.838 0.834
Cu 2i 0.667 0.329 0.832
Ni 2i 0.109 0.110 0.717
Ni 2i 0.559 0.225 0.616
Ni 2i 0.275 0.942 0.051
O 2i 0.584 0.903 0.666
O 2i 0.130 0.794 0.758
O 2i 0.039 0.036 0.576
O 2i 0.084 0.433 0.667
O 2i 0.629 0.298 0.757
O 2i 0.539 0.542 0.576
O 2i 0.750 0.734 0.000
O 2i 0.795 0.130 0.090
O 2i 0.295 0.627 0.092
Fe has 6 O at 1.91–2.14 Å; Cu has 2 O at 1.83–1.84 Å; Ni has 6 O at 1.99–2.18 Å.
Volume 10.51 Å³/atom. Energy +0.8 meV/atom.
By those neighbours, the Fe polyhedra share edges with one another and form chains; no two Cu share an anion; the Ni polyhedra share edges with one another and form chains. All the bonds between cations and anions together form a three-dimensional network.

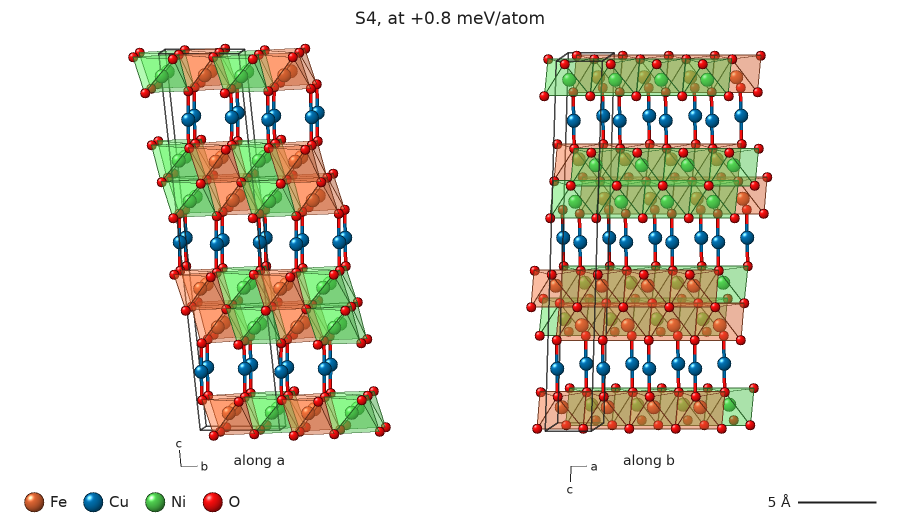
S4, at +0.8 meV/atom, seen along a (left) and along b (right), with its conventional cell outlined. Polyhedra are drawn round Fe and Ni.

S5, with 24 atoms in the cell that was calculated:
C2/m; a 32.420, b 3.001, c 5.178, α 90.0, β 93.0, γ 90.0
Fe 4i 0.423 0.500 0.641
Fe 4i 0.250 0.000 0.751
Cu 4i 0.161 0.000 0.054
Cu 4i 0.338 0.000 0.445
Ni 4i 0.075 0.500 0.860
Ni 2d 0.000 0.500 0.500
Ni 2a 0.000 0.000 0.000
O 4i 0.037 0.000 0.672
O 4i 0.105 0.000 0.041
O 4i 0.395 0.000 0.469
O 4i 0.218 0.000 0.072
O 4i 0.282 0.000 0.426
O 4i 0.036 0.500 0.184
Fe has 6 O at 1.92–2.16 Å; Cu has 2 O at 1.83–1.84 Å; Ni has 6 O at 1.99–2.15 Å.
Volume 10.48 Å³/atom. Energy +0.8 meV/atom.
By those neighbours, the Fe polyhedra share edges with one another and form chains and sheets; no two Cu share an anion; the Ni polyhedra share corners and edges with one another and form sheets. All the bonds between cations and anions together form a three-dimensional network.

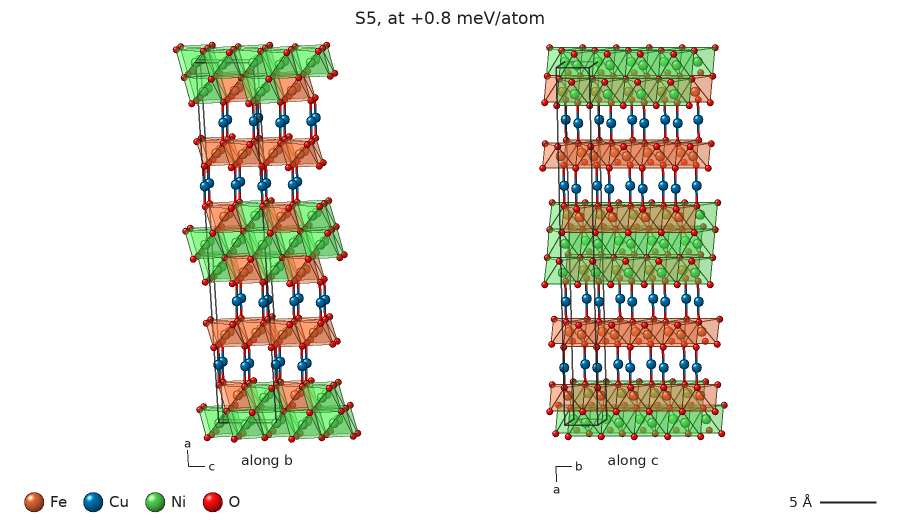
S5, at +0.8 meV/atom, seen along b (left) and along c (right), with its conventional cell outlined. Polyhedra are drawn round Fe and Ni.

S6, with 24 atoms in the cell that was calculated:
C2/m; a 32.396, b 3.004, c 5.190, α 90.0, β 93.0, γ 90.0
Fe 4i 0.416 0.500 0.302
Fe 4i 0.334 0.000 0.448
Cu 2d 0.000 0.500 0.500
Cu 4i 0.249 0.500 0.246
Cu 2a 0.000 0.000 0.000
Ni 4i 0.337 0.500 0.946
Ni 4i 0.413 0.000 0.805
O 4i 0.375 0.500 0.610
O 4i 0.443 0.000 0.478
O 4i 0.307 0.000 0.768
O 4i 0.375 0.000 0.140
O 4i 0.443 0.500 0.984
O 4i 0.306 0.500 0.272
Fe has 6 O at 1.91–2.14 Å; Cu has 2 O at 1.83–1.84 Å; Ni has 6 O at 1.99–2.18 Å.
Volume 10.51 Å³/atom. Energy +0.9 meV/atom.
By those neighbours, the Fe polyhedra share edges with one another and form chains; no two Cu share an anion; the Ni polyhedra share edges with one another and form chains. All the bonds between cations and anions together form a three-dimensional network.

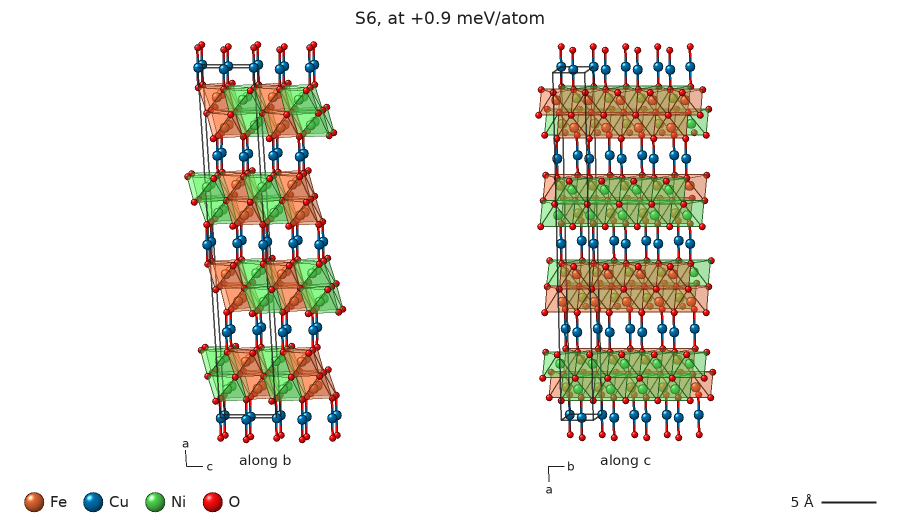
S6, at +0.9 meV/atom, seen along b (left) and along c (right), with its conventional cell outlined. Polyhedra are drawn round Fe and Ni.

S7, with 36 atoms in the cell that was calculated:
P-1; a 5.997, b 7.940, c 8.273, α 93.9, β 100.4, γ 100.9
Fe 2i 0.808 0.926 0.337
Fe 2i 0.984 0.592 0.336
Fe 2i 0.844 0.740 0.663
Cu 1d 0.500 0.000 0.000
Cu 2i 0.831 0.332 0.998
Cu 2i 0.663 0.665 0.998
Cu 1a 0.000 0.000 0.000
Ni 2i 0.486 0.594 0.347
Ni 2i 0.652 0.260 0.348
Ni 2i 0.682 0.073 0.653
O 2i 0.437 0.976 0.773
O 2i 0.073 0.834 0.500
O 2i 0.772 0.309 0.771
O 2i 0.596 0.833 0.500
O 2i 0.603 0.642 0.772
O 2i 0.733 0.692 0.226
O 2i 0.765 0.505 0.501
O 2i 0.943 0.975 0.773
O 2i 0.899 0.358 0.226
Fe has 6 O at 1.91–2.19 Å; Cu has 2 O at 1.83–1.84 Å; Ni has 6 O at 1.98–2.19 Å.
Volume 10.51 Å³/atom. Energy +0.9 meV/atom.
By those neighbours, the Fe polyhedra share corners and edges with one another and form chains; no two Cu share an anion; the Ni polyhedra share corners and edges with one another and form chains. All the bonds between cations and anions together form a three-dimensional network.

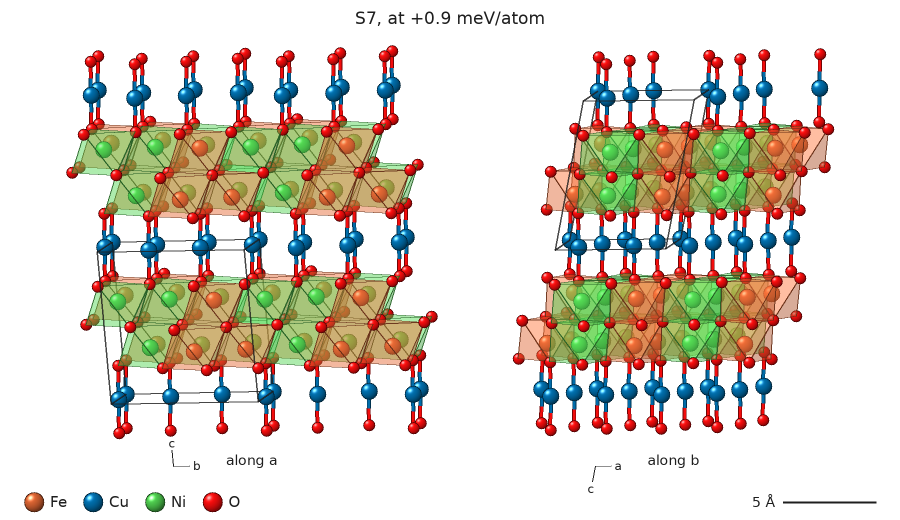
S7, at +0.9 meV/atom, seen along a (left) and along b (right), with its conventional cell outlined. Polyhedra are drawn round Fe and Ni.

S8, with 24 atoms in the cell that was calculated:
C2/c; a 16.554, b 5.997, c 5.197, α 90.0, β 102.1, γ 90.0
Fe 8f 0.918 0.868 0.530
Cu 8f 0.749 0.877 0.751
Ni 8f 0.924 0.375 0.534
O 8f 0.864 0.374 0.828
O 4e 0.000 0.362 0.250
O 8f 0.863 0.881 0.826
O 4e 0.000 0.887 0.250
Fe has 6 O at 1.91–2.19 Å; Cu has 2 O at 1.83–1.84 Å; Ni has 6 O at 1.99–2.18 Å.
Volume 10.51 Å³/atom. Energy +0.9 meV/atom.
By those neighbours, the Fe polyhedra share corners and edges with one another and form chains; no two Cu share an anion; the Ni polyhedra share corners and edges with one another and form chains. All the bonds between cations and anions together form a three-dimensional network.

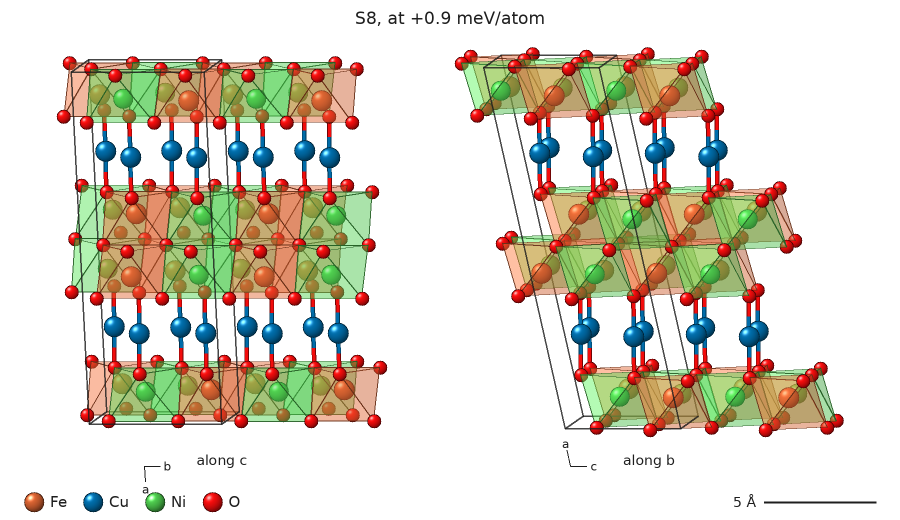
S8, at +0.9 meV/atom, seen along c (left) and along b (right), with its conventional cell outlined. Polyhedra are drawn round Fe and Ni.

S9, with 36 atoms in the cell that was calculated:
P-1; a 5.997, b 7.939, c 9.294, α 107.7, β 108.8, γ 100.9
Fe 2i 0.069 0.962 0.164
Fe 2i 0.246 0.627 0.163
Fe 2i 0.102 0.705 0.836
Cu 2i 0.667 0.664 0.499
Cu 2i 0.171 0.669 0.501
Cu 1f 0.500 0.000 0.500
Cu 1b 0.000 0.000 0.500
Ni 2i 0.566 0.957 0.153
Ni 2i 0.733 0.625 0.153
Ni 2i 0.601 0.710 0.848
O 2i 0.643 0.102 0.727
O 2i 0.864 0.900 0.273
O 2i 0.235 0.994 0.999
O 2i 0.596 0.333 0.000
O 2i 0.306 0.767 0.728
O 2i 0.527 0.566 0.272
O 2i 0.809 0.767 0.726
O 2i 0.035 0.566 0.274
O 2i 0.073 0.334 0.000
Fe has 6 O at 1.91–2.19 Å; Cu has 2 O at 1.83–1.84 Å; Ni has 6 O at 1.99–2.19 Å.
Volume 10.51 Å³/atom. Energy +0.9 meV/atom.
By those neighbours, the Fe polyhedra share corners and edges with one another and form chains; no two Cu share an anion; the Ni polyhedra share corners and edges with one another and form chains. All the bonds between cations and anions together form a three-dimensional network.

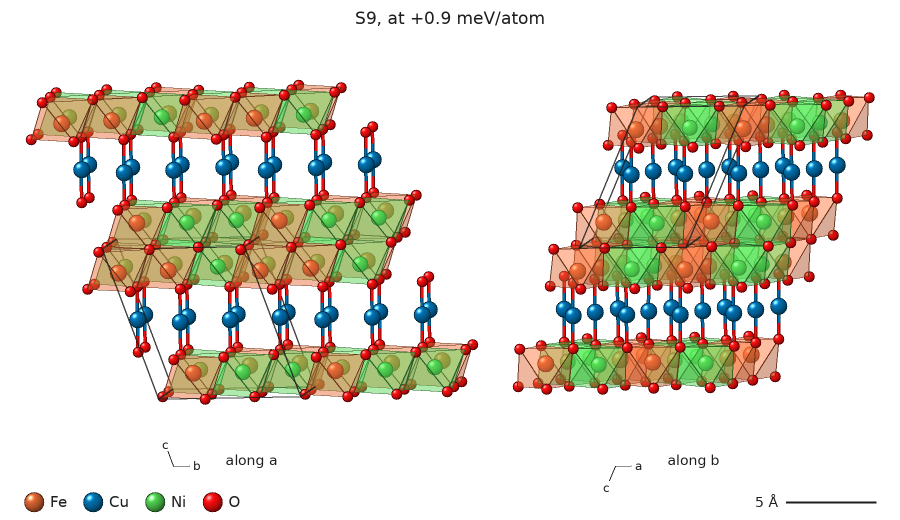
S9, at +0.9 meV/atom, seen along a (left) and along b (right), with its conventional cell outlined. Polyhedra are drawn round Fe and Ni.

S10, with 24 atoms in the cell that was calculated:
P-1; a 5.196, b 5.997, c 8.275, α 100.5, β 95.9, γ 90.0
Fe 2i 0.611 0.909 0.163
Fe 2i 0.888 0.827 0.837
Cu 2i 0.502 0.252 0.501
Cu 1g 0.000 0.500 0.500
Cu 1b 0.000 0.000 0.500
Ni 2i 0.390 0.587 0.847
Ni 2i 0.110 0.663 0.153
O 2i 0.250 0.362 0.000
O 2i 0.537 0.306 0.728
O 2i 0.462 0.188 0.274
O 2i 0.250 0.886 0.000
O 2i 0.036 0.558 0.727
O 2i 0.962 0.949 0.273
Fe has 6 O at 1.91–2.19 Å; Cu has 2 O at 1.83–1.84 Å; Ni has 6 O at 1.99–2.18 Å.
Volume 10.51 Å³/atom. Energy +1.0 meV/atom.
By those neighbours, the Fe polyhedra share corners and edges with one another and form chains; no two Cu share an anion; the Ni polyhedra share corners and edges with one another and form chains. All the bonds between cations and anions together form a three-dimensional network.

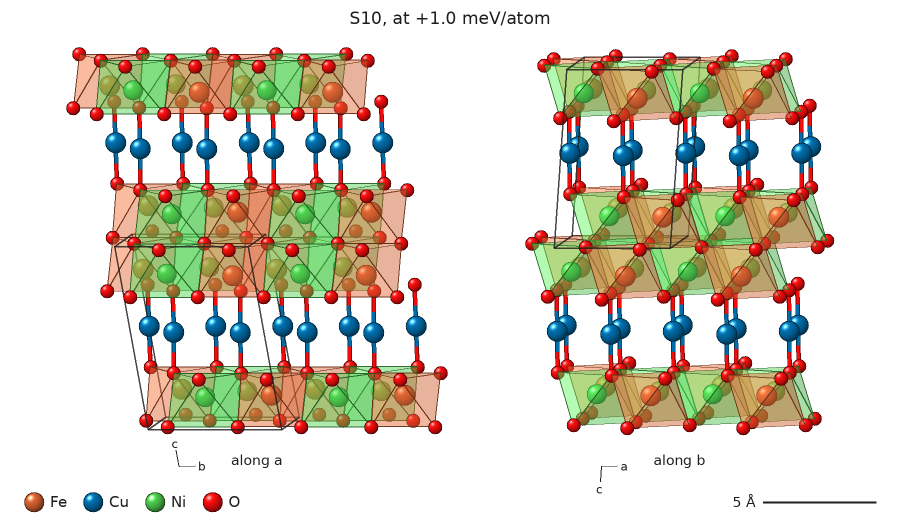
S10, at +1.0 meV/atom, seen along a (left) and along b (right), with its conventional cell outlined. Polyhedra are drawn round Fe and Ni.

S11, with 24 atoms in the cell that was calculated:
P2/c; a 8.282, b 5.998, c 5.194, α 90.0, β 102.2, γ 90.0
Fe 4g 0.837 0.633 0.029
Cu 2f 0.500 0.122 0.250
Cu 2f 0.500 0.624 0.250
Ni 4g 0.153 0.875 0.967
O 4g 0.273 0.125 0.173
O 4g 0.727 0.620 0.325
O 2e 0.000 0.862 0.250
O 2e 0.000 0.614 0.750
Fe has 6 O at 1.91–2.18 Å; Cu has 2 O at 1.84 Å; Ni has 6 O at 1.99–2.18 Å.
Volume 10.51 Å³/atom. Energy +1.1 meV/atom.
By those neighbours, the Fe polyhedra share corners and edges with one another and form chains; no two Cu share an anion; the Ni polyhedra share corners and edges with one another and form chains. All the bonds between cations and anions together form a three-dimensional network.

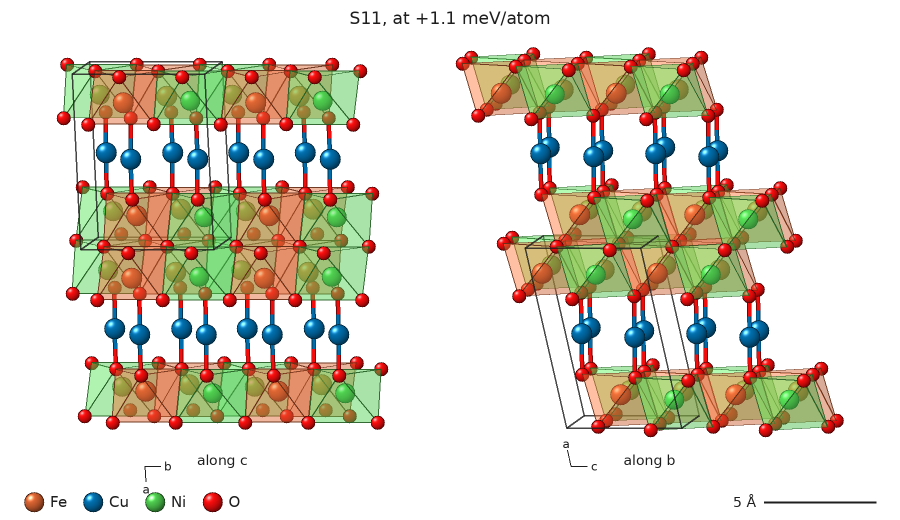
S11, at +1.1 meV/atom, seen along c (left) and along b (right), with its conventional cell outlined. Polyhedra are drawn round Fe and Ni.

S12, with 12 atoms in the cell that was calculated:
C2/m; a 16.275, b 3.003, c 5.191, α 90.0, β 96.2, γ 90.0
Fe 4i 0.332 0.000 0.615
Cu 2c 0.000 0.000 0.500
Cu 2b 0.000 0.500 0.000
Ni 4i 0.174 0.000 0.892
O 4i 0.249 0.000 0.264
O 4i 0.387 0.500 0.466
O 4i 0.114 0.500 0.040
Fe has 6 O at 1.91–2.14 Å; Cu has 2 O at 1.83–1.84 Å; Ni has 6 O at 1.99–2.18 Å.
Volume 10.51 Å³/atom. Energy +1.1 meV/atom.
By those neighbours, the Fe polyhedra share edges with one another and form chains; no two Cu share an anion; the Ni polyhedra share edges with one another and form chains. All the bonds between cations and anions together form a three-dimensional network.

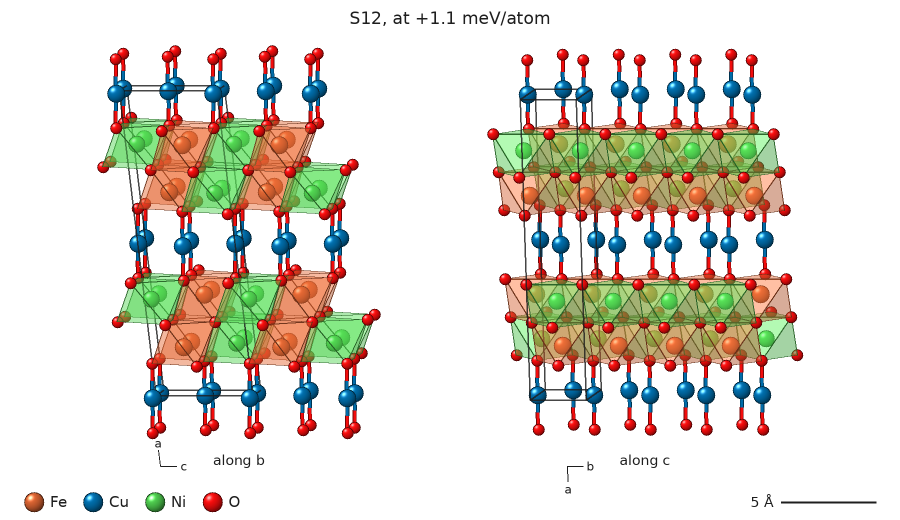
S12, at +1.1 meV/atom, seen along b (left) and along c (right), with its conventional cell outlined. Polyhedra are drawn round Fe and Ni.

S13, with 36 atoms in the cell that was calculated:
P-1; a 5.996, b 7.934, c 8.275, α 94.0, β 100.4, γ 100.8
Fe 2i 0.893 0.761 0.836
Fe 2i 0.067 0.427 0.837
Fe 2i 0.758 0.906 0.162
Cu 2i 0.420 0.168 0.501
Cu 2i 0.746 0.499 0.497
Cu 2i 0.917 0.166 0.499
Ni 2i 0.570 0.427 0.847
Ni 2i 0.736 0.094 0.846
Ni 2i 0.598 0.240 0.153
O 2i 0.353 0.143 0.275
O 2i 0.153 0.660 0.998
O 2i 0.688 0.476 0.270
O 2i 0.680 0.673 0.002
O 2i 0.520 0.809 0.273
O 2i 0.815 0.526 0.724
O 2i 0.857 0.140 0.272
O 2i 0.986 0.192 0.727
O 1a 0.000 0.000 0.000
O 1d 0.500 0.000 0.000
Fe has 6 O at 1.91–2.21 Å; Cu has 2 O at 1.83–1.84 Å; Ni has 6 O at 1.98–2.19 Å.
Volume 10.50 Å³/atom. Energy +1.5 meV/atom.
By those neighbours, the Fe polyhedra share corners and edges with one another and form sheets; no two Cu share an anion; the Ni polyhedra share corners and edges with one another and form sheets. All the bonds between cations and anions together form a three-dimensional network.

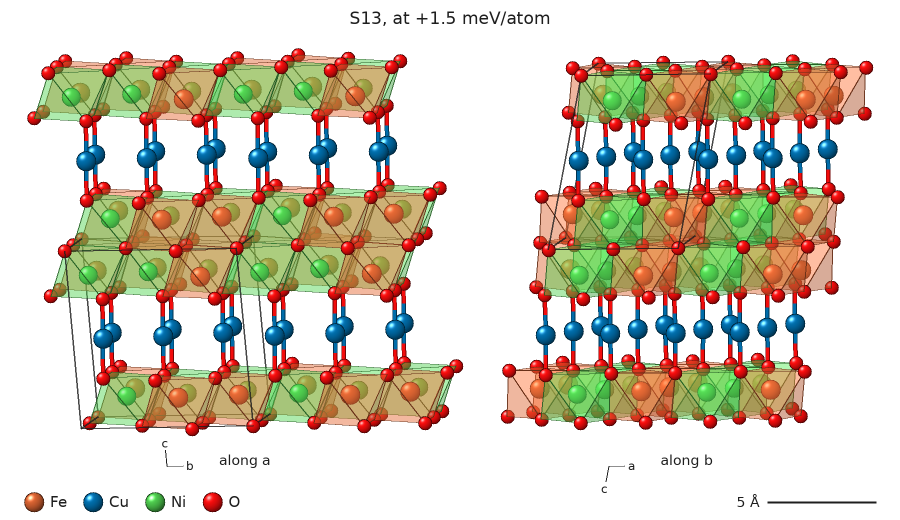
S13, at +1.5 meV/atom, seen along a (left) and along b (right), with its conventional cell outlined. Polyhedra are drawn round Fe and Ni.

S14, with 24 atoms in the cell that was calculated:
P-1; a 5.191, b 5.998, c 8.280, α 100.4, β 96.0, γ 90.2
Fe 2i 0.141 0.201 0.839
Fe 2i 0.640 0.465 0.836
Cu 2i 0.751 0.627 0.500
Cu 2i 0.251 0.873 0.500
Ni 2i 0.859 0.289 0.154
Ni 2i 0.641 0.961 0.847
O 2i 0.711 0.574 0.273
O 2i 0.210 0.813 0.272
O 2i 0.287 0.933 0.726
O 2i 0.786 0.680 0.726
O 2i 0.511 0.739 0.002
O 1c 0.000 0.500 0.000
O 1a 0.000 0.000 0.000
Fe has 6 O at 1.91–2.21 Å; Cu has 2 O at 1.83–1.85 Å; Ni has 6 O at 1.99–2.20 Å.
Volume 10.51 Å³/atom. Energy +1.5 meV/atom.
By those neighbours, the Fe polyhedra share corners and edges with one another and form sheets; no two Cu share an anion; the Ni polyhedra share corners and edges with one another and form sheets. All the bonds between cations and anions together form a three-dimensional network.

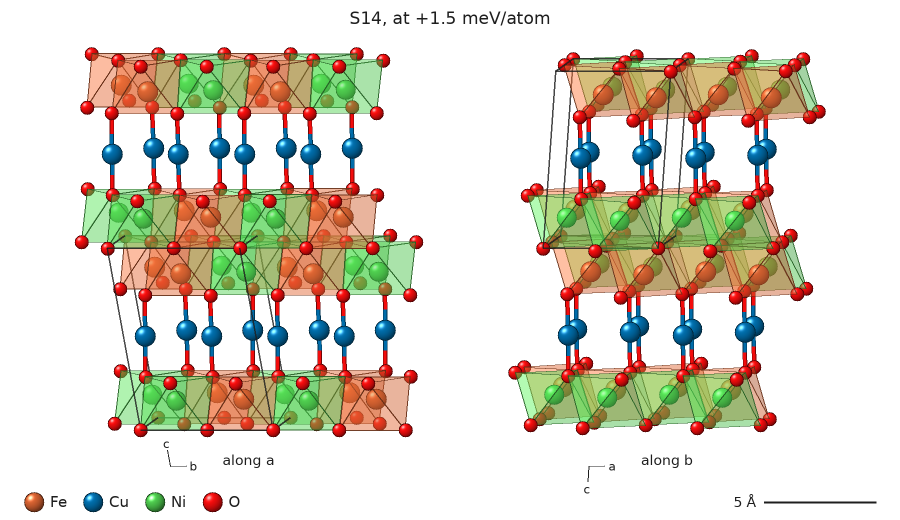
S14, at +1.5 meV/atom, seen along a (left) and along b (right), with its conventional cell outlined. Polyhedra are drawn round Fe and Ni.

S15, with 24 atoms in the cell that was calculated:
P-1; a 5.192, b 5.999, c 8.282, α 89.9, β 77.9, γ 89.8
Fe 2i 0.778 0.741 0.161
Fe 2i 0.277 0.006 0.164
Cu 1f 0.500 0.000 0.500
Cu 2i 0.999 0.252 0.501
Cu 1h 0.500 0.500 0.500
Ni 2i 0.218 0.751 0.846
Ni 2i 0.282 0.499 0.153
O 2i 0.426 0.006 0.727
O 2i 0.926 0.246 0.729
O 2i 0.576 0.501 0.273
O 2i 0.076 0.249 0.275
O 2i 0.489 0.238 0.998
O 1a 0.000 0.000 0.000
O 1c 0.000 0.500 0.000
Fe has 6 O at 1.91–2.21 Å; Cu has 2 O at 1.83–1.84 Å; Ni has 6 O at 1.99–2.20 Å.
Volume 10.51 Å³/atom. Energy +1.5 meV/atom.
By those neighbours, the Fe polyhedra share corners and edges with one another and form sheets; no two Cu share an anion; the Ni polyhedra share corners and edges with one another and form sheets. All the bonds between cations and anions together form a three-dimensional network.

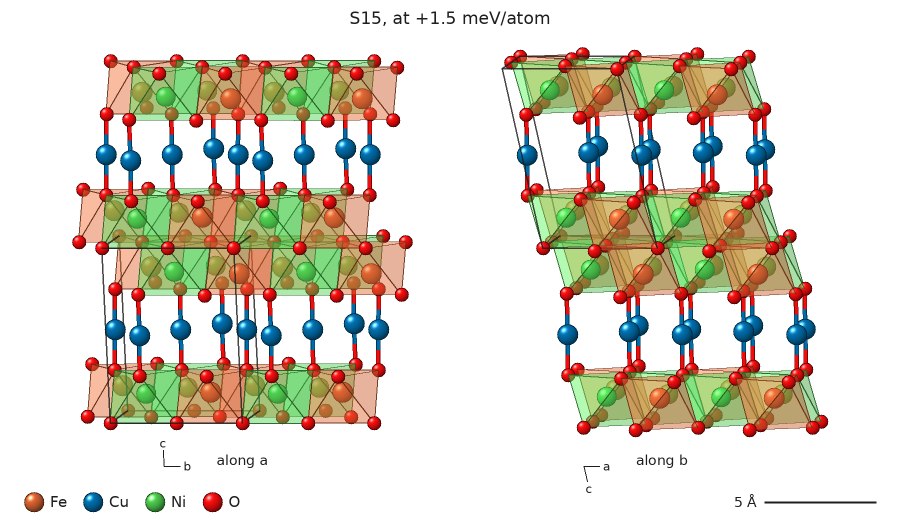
S15, at +1.5 meV/atom, seen along a (left) and along b (right), with its conventional cell outlined. Polyhedra are drawn round Fe and Ni.

S16, with 36 atoms in the cell that was calculated:
P-1; a 5.996, b 7.932, c 9.299, α 115.2, β 99.3, γ 100.8
Fe 2i 0.677 0.036 0.163
Fe 2i 0.502 0.370 0.163
Fe 2i 0.150 0.298 0.837
Cu 2i 0.416 0.667 0.499
Cu 2i 0.915 0.667 0.501
Cu 2i 0.251 0.001 0.499
Ni 2i 0.171 0.029 0.153
Ni 2i 0.004 0.362 0.153
Ni 2i 0.662 0.304 0.847
O 2i 0.502 0.791 0.726
O 2i 0.992 0.205 0.272
O 2i 0.179 0.172 0.998
O 2i 0.838 0.126 0.727
O 2i 0.329 0.540 0.273
O 1c 0.000 0.500 0.000
O 2i 0.333 0.126 0.727
O 2i 0.823 0.542 0.273
O 2i 0.655 0.162 0.002
O 1e 0.500 0.500 0.000
Fe has 6 O at 1.91–2.21 Å; Cu has 2 O at 1.83–1.85 Å; Ni has 6 O at 1.99–2.19 Å.
Volume 10.51 Å³/atom. Energy +1.6 meV/atom.
By those neighbours, the Fe polyhedra share corners and edges with one another and form sheets; no two Cu share an anion; the Ni polyhedra share corners and edges with one another and form sheets. All the bonds between cations and anions together form a three-dimensional network.

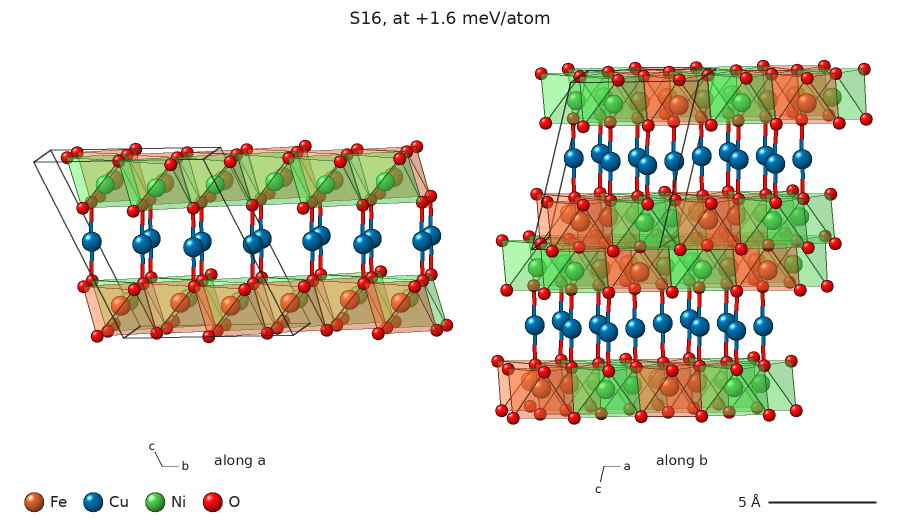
S16, at +1.6 meV/atom, seen along a (left) and along b (right), with its conventional cell outlined. Polyhedra are drawn round Fe and Ni.

S17, with 24 atoms in the cell that was calculated:
P-1; a 5.192, b 5.997, c 8.805, α 109.9, β 101.3, γ 90.2
Fe 2i 0.722 0.088 0.664
Fe 2i 0.222 0.823 0.662
Cu 1a 0.000 0.000 0.000
Cu 2i 0.502 0.748 0.999
Cu 1c 0.000 0.500 0.000
Ni 2i 0.282 0.424 0.347
Ni 2i 0.217 0.326 0.654
O 2i 0.074 0.109 0.228
O 2i 0.575 0.869 0.226
O 1b 0.000 0.000 0.500
O 2i 0.424 0.637 0.773
O 2i 0.490 0.763 0.502
O 2i 0.923 0.386 0.774
O 1g 0.000 0.500 0.500
Fe has 6 O at 1.91–2.21 Å; Cu has 2 O at 1.83–1.85 Å; Ni has 6 O at 1.99–2.20 Å.
Volume 10.51 Å³/atom. Energy +1.6 meV/atom.

S18, with 24 atoms in the cell that was calculated:
P-1; a 5.192, b 5.997, c 8.281, α 79.5, β 84.0, γ 89.8
Fe 2i 0.358 0.782 0.839
Fe 2i 0.860 0.048 0.836
Cu 2i 0.751 0.378 0.499
Cu 2i 0.749 0.875 0.501
Ni 2i 0.640 0.712 0.154
Ni 2i 0.859 0.537 0.847
O 2i 0.787 0.431 0.273
O 2i 0.286 0.682 0.275
O 2i 0.710 0.822 0.729
O 2i 0.211 0.063 0.726
O 2i 0.011 0.763 0.998
O 1e 0.500 0.500 0.000
O 1d 0.500 0.000 0.000
Fe has 6 O at 1.91–2.21 Å; Cu has 2 O at 1.83–1.84 Å; Ni has 6 O at 1.98–2.20 Å.
Volume 10.51 Å³/atom. Energy +1.6 meV/atom.

S19, with 36 atoms in the cell that was calculated:
P-1; a 5.997, b 7.932, c 8.278, α 82.1, β 79.6, γ 79.2
Fe 2i 0.823 0.406 0.838
Fe 2i 0.525 0.261 0.163
Fe 2i 0.650 0.073 0.837
Cu 2i 0.169 0.332 0.500
Cu 2i 0.669 0.334 0.500
Cu 1f 0.500 0.000 0.500
Cu 1b 0.000 0.000 0.500
Ni 2i 0.313 0.406 0.846
Ni 2i 0.022 0.260 0.153
Ni 2i 0.145 0.073 0.847
O 1c 0.000 0.500 0.000
O 2i 0.222 0.360 0.272
O 2i 0.116 0.308 0.726
O 2i 0.821 0.173 0.998
O 2i 0.716 0.357 0.274
O 2i 0.622 0.308 0.727
O 2i 0.655 0.839 0.998
O 1e 0.500 0.500 0.000
O 2i 0.548 0.027 0.273
O 2i 0.053 0.024 0.273
Fe has 6 O at 1.91–2.21 Å; Cu has 2 O at 1.83–1.85 Å; Ni has 6 O at 1.99–2.19 Å.
Volume 10.51 Å³/atom. Energy +1.6 meV/atom.

S20, with 54 atoms in the cell that was calculated:
P1; a 8.278, b 8.994, c 8.997, α 120.0, β 90.0, γ 100.4
Fe 0.147 0.712 0.215
Fe 0.822 0.428 0.400
Fe 0.145 0.719 0.884
Fe 0.148 0.057 0.888
Fe 0.826 0.092 0.403
Fe 0.818 0.750 0.064
Fe 0.146 0.052 0.550
Fe 0.150 0.388 0.545
Fe 0.819 0.089 0.742
Cu 0.487 0.237 0.143
Cu 0.487 0.573 0.476
Cu 0.484 0.903 0.811
Cu 0.484 0.570 0.808
Cu 0.487 0.905 0.143
Cu 0.487 0.239 0.476
Cu 0.486 0.904 0.476
Cu 0.489 0.241 0.810
Cu 0.486 0.569 0.142
Ni 0.141 0.383 0.215
Ni 0.138 0.382 0.881
Ni 0.831 0.758 0.736
Ni 0.833 0.092 0.069
Ni 0.138 0.716 0.548
Ni 0.832 0.426 0.736
Ni 0.139 0.050 0.215
Ni 0.831 0.425 0.070
Ni 0.832 0.759 0.403
O 0.985 0.242 0.320
O 0.987 0.572 0.309
O 0.262 0.186 0.782
O 0.987 0.229 0.967
O 0.989 0.917 0.648
O 0.713 0.288 0.170
O 0.714 0.287 0.497
O 0.714 0.621 0.500
O 0.988 0.584 0.982
O 0.989 0.567 0.641
O 0.988 0.899 0.974
O 0.259 0.521 0.116
O 0.257 0.856 0.788
O 0.260 0.186 0.116
O 0.710 0.620 0.834
O 0.712 0.623 0.167
O 0.715 0.954 0.170
O 0.987 0.230 0.634
O 0.987 0.908 0.312
O 0.260 0.190 0.455
O 0.260 0.850 0.117
O 0.258 0.856 0.449
O 0.256 0.522 0.782
O 0.713 0.960 0.504
O 0.710 0.953 0.834
O 0.715 0.287 0.833
O 0.261 0.522 0.452
Fe has 6 O at 1.90–2.26 Å; Cu has 2 O at 1.83–1.85 Å; Ni has 6 O at 1.98–2.20 Å.
Volume 10.51 Å³/atom. Energy +1.7 meV/atom.

S21, with 48 atoms in the cell that was calculated:
P1; a 5.188, b 8.800, c 12.015, α 110.0, β 90.0, γ 101.3
Fe 0.254 0.634 0.944
Fe 0.192 0.960 0.152
Fe 0.252 0.634 0.196
Fe 0.191 0.963 0.404
Fe 0.252 0.636 0.446
Fe 0.194 0.966 0.657
Fe 0.695 0.960 0.022
Fe 0.252 0.637 0.694
Cu 0.971 0.298 0.985
Cu 0.968 0.298 0.735
Cu 0.967 0.296 0.236
Cu 0.476 0.302 0.112
Cu 0.966 0.296 0.485
Cu 0.475 0.301 0.362
Cu 0.477 0.300 0.862
Cu 0.476 0.302 0.612
Ni 0.755 0.647 0.573
Ni 0.688 0.950 0.274
Ni 0.754 0.647 0.323
Ni 0.690 0.951 0.524
Ni 0.754 0.646 0.073
Ni 0.692 0.952 0.774
Ni 0.755 0.646 0.823
Ni 0.192 0.954 0.899
O 0.456 0.797 0.360
O 0.894 0.069 0.177
O 0.546 0.528 0.168
O 0.989 0.801 0.236
O 0.401 0.074 0.058
O 0.052 0.525 0.043
O 0.459 0.800 0.109
O 0.895 0.072 0.930
O 0.545 0.528 0.418
O 0.988 0.800 0.485
O 0.400 0.074 0.805
O 0.049 0.523 0.293
O 0.469 0.798 0.866
O 0.899 0.071 0.678
O 0.544 0.528 0.668
O 0.986 0.798 0.733
O 0.395 0.074 0.555
O 0.049 0.523 0.542
O 0.456 0.797 0.610
O 0.896 0.069 0.428
O 0.546 0.526 0.918
O 0.976 0.801 0.990
O 0.393 0.073 0.305
O 0.051 0.526 0.792
Fe has 6 O at 1.90–2.22 Å; Cu has 2 O at 1.83–1.85 Å; Ni has 6 O at 1.98–2.20 Å.
Volume 10.51 Å³/atom. Energy +1.7 meV/atom.

S22, with 24 atoms in the cell that was calculated:
P21/c; a 8.278, b 6.004, c 5.188, α 90.0, β 101.9, γ 90.0
Fe 4e 0.163 0.116 0.475
Cu 4e 0.502 0.628 0.252
Ni 4e 0.846 0.375 0.531
O 4e 0.729 0.631 0.324
O 4e 0.276 0.625 0.175
O 4e 0.999 0.878 0.262
Fe has 6 O at 1.91–2.26 Å; Cu has 2 O at 1.83–1.84 Å; Ni has 6 O at 1.99–2.18 Å.
Volume 10.51 Å³/atom. Energy +1.8 meV/atom.

S23, with 48 atoms in the cell that was calculated:
P1; a 5.995, b 8.804, c 10.394, α 101.4, β 90.1, γ 109.9
Fe 0.278 0.828 0.254
Fe 0.188 0.154 0.226
Fe 0.020 0.827 0.005
Fe 0.921 0.152 0.475
Fe 0.188 0.154 0.725
Fe 0.760 0.826 0.755
Fe 0.017 0.827 0.504
Fe 0.926 0.154 0.975
Cu 0.354 0.491 0.114
Cu 0.601 0.492 0.365
Cu 0.848 0.489 0.116
Cu 0.100 0.490 0.365
Cu 0.346 0.492 0.614
Cu 0.600 0.488 0.866
Cu 0.847 0.490 0.616
Cu 0.102 0.492 0.864
Ni 0.676 0.144 0.223
Ni 0.525 0.838 0.006
Ni 0.426 0.145 0.473
Ni 0.775 0.837 0.256
Ni 0.676 0.143 0.723
Ni 0.272 0.838 0.756
Ni 0.523 0.838 0.506
Ni 0.426 0.142 0.973
O 0.736 0.263 0.076
O 0.210 0.718 0.401
O 0.600 0.991 0.365
O 0.338 0.989 0.119
O 0.464 0.718 0.153
O 0.486 0.265 0.326
O 0.234 0.264 0.077
O 0.717 0.718 0.404
O 0.099 0.991 0.365
O 0.864 0.992 0.110
O 0.969 0.716 0.153
O 0.990 0.262 0.328
O 0.737 0.263 0.577
O 0.212 0.719 0.904
O 0.613 0.990 0.864
O 0.335 0.990 0.615
O 0.463 0.718 0.653
O 0.485 0.262 0.826
O 0.229 0.264 0.577
O 0.716 0.715 0.902
O 0.088 0.990 0.864
O 0.860 0.991 0.614
O 0.956 0.717 0.652
O 0.993 0.264 0.827
Fe has 6 O at 1.90–2.22 Å; Cu has 2 O at 1.83–1.85 Å; Ni has 6 O at 1.98–2.20 Å.
Volume 10.51 Å³/atom. Energy +1.8 meV/atom.

S24, with 36 atoms in the cell that was calculated:
P-1; a 5.998, b 7.934, c 8.279, α 94.0, β 100.4, γ 100.9
Fe 2i 0.474 0.096 0.336
Fe 2i 0.650 0.762 0.337
Fe 2i 0.176 0.572 0.663
Cu 2i 0.837 0.834 0.002
Cu 1c 0.000 0.500 0.000
Cu 1e 0.500 0.500 0.000
Cu 2i 0.669 0.167 0.002
Ni 2i 0.152 0.761 0.346
Ni 2i 0.318 0.428 0.346
Ni 2i 0.014 0.906 0.653
O 2i 0.772 0.809 0.776
O 2i 0.738 0.992 0.498
O 2i 0.106 0.142 0.771
O 2i 0.938 0.476 0.774
O 2i 0.399 0.861 0.225
O 2i 0.420 0.673 0.501
O 2i 0.273 0.806 0.770
O 2i 0.916 0.660 0.499
O 2i 0.569 0.527 0.228
Fe has 6 O at 1.91–2.23 Å; Cu has 2 O at 1.83–1.85 Å; Ni has 6 O at 1.99–2.19 Å.
Volume 10.51 Å³/atom. Energy +1.9 meV/atom.

S25, with 36 atoms in the cell that was calculated:
P-1; a 5.997, b 7.933, c 8.283, α 82.0, β 79.5, γ 79.1
Fe 2i 0.232 0.738 0.838
Fe 2i 0.943 0.596 0.163
Fe 2i 0.406 0.072 0.837
Cu 2i 0.583 0.666 0.501
Cu 2i 0.086 0.667 0.499
Cu 2i 0.248 0.000 0.501
Ni 2i 0.729 0.739 0.846
Ni 2i 0.439 0.594 0.153
Ni 2i 0.105 0.928 0.153
O 2i 0.417 0.840 0.999
O 2i 0.638 0.693 0.273
O 2i 0.529 0.642 0.728
O 2i 0.239 0.507 0.998
O 2i 0.134 0.691 0.274
O 2i 0.037 0.640 0.726
O 2i 0.081 0.174 0.999
O 2i 0.300 0.024 0.275
O 2i 0.204 0.973 0.729
Fe has 6 O at 1.91–2.23 Å; Cu has 2 O at 1.83–1.85 Å; Ni has 6 O at 1.99–2.19 Å.
Volume 10.51 Å³/atom. Energy +1.9 meV/atom.

S26, with 36 atoms in the cell that was calculated:
P-1; a 5.192, b 8.282, c 8.996, α 100.4, β 90.0, γ 96.1
Fe 2i 0.610 0.658 0.778
Fe 2i 0.108 0.663 0.606
Fe 2i 0.612 0.667 0.116
Cu 1d 0.500 0.000 0.000
Cu 1b 0.000 0.000 0.500
Cu 2i 0.502 0.998 0.666
Cu 2i 0.001 0.000 0.166
Ni 2i 0.108 0.656 0.275
Ni 2i 0.892 0.349 0.057
Ni 2i 0.609 0.655 0.442
O 2i 0.264 0.498 0.084
O 2i 0.261 0.502 0.751
O 2i 0.466 0.773 0.962
O 2i 0.460 0.771 0.632
O 2i 0.964 0.774 0.464
O 2i 0.041 0.227 0.873
O 2i 0.761 0.502 0.583
O 2i 0.960 0.771 0.793
O 2i 0.462 0.776 0.296
Fe has 6 O at 1.90–2.23 Å; Cu has 2 O at 1.83–1.85 Å; Ni has 6 O at 1.98–2.19 Å.
Volume 10.51 Å³/atom. Energy +1.9 meV/atom.

S27, with 48 atoms in the cell that was calculated:
P1; a 5.995, b 9.305, c 10.219, α 64.1, β 81.5, γ 80.8
Fe 0.303 0.262 0.401
Fe 0.129 0.990 0.347
Fe 0.867 0.740 0.597
Fe 0.044 0.014 0.650
Fe 0.132 0.489 0.848
Fe 0.784 0.764 0.900
Fe 0.865 0.241 0.098
Fe 0.040 0.513 0.151
Cu 0.956 0.878 0.124
Cu 0.457 0.875 0.124
Cu 0.705 0.627 0.374
Cu 0.210 0.626 0.375
Cu 0.959 0.377 0.624
Cu 0.462 0.377 0.624
Cu 0.706 0.129 0.874
Cu 0.207 0.125 0.874
Ni 0.796 0.259 0.396
Ni 0.621 0.995 0.352
Ni 0.546 0.008 0.646
Ni 0.372 0.745 0.603
Ni 0.293 0.758 0.896
Ni 0.621 0.496 0.853
Ni 0.545 0.508 0.146
Ni 0.370 0.245 0.102
O 0.846 0.996 0.503
O 0.021 0.244 0.530
O 0.905 0.011 0.218
O 0.082 0.252 0.249
O 0.515 0.245 0.530
O 0.400 0.007 0.219
O 0.595 0.752 0.749
O 0.263 0.994 0.778
O 0.652 0.758 0.469
O 0.321 0.008 0.495
O 0.768 0.995 0.781
O 0.148 0.759 0.468
O 0.843 0.500 0.000
O 0.008 0.744 0.030
O 0.907 0.510 0.719
O 0.072 0.752 0.749
O 0.514 0.745 0.029
O 0.401 0.509 0.719
O 0.583 0.251 0.249
O 0.262 0.492 0.281
O 0.652 0.259 0.970
O 0.318 0.502 0.999
O 0.767 0.496 0.278
O 0.144 0.258 0.968
Fe has 6 O at 1.90–2.23 Å; Cu has 2 O at 1.83–1.84 Å; Ni has 6 O at 1.98–2.20 Å.
Volume 10.51 Å³/atom. Energy +1.9 meV/atom.

S28, with 24 atoms in the cell that was calculated:
P-1; a 5.189, b 6.001, c 8.286, α 100.4, β 96.1, γ 90.0
Fe 2i 0.107 0.425 0.163
Fe 2i 0.606 0.157 0.162
Cu 1h 0.500 0.500 0.500
Cu 1f 0.500 0.000 0.500
Cu 2i 0.000 0.752 0.502
Ni 2i 0.608 0.664 0.154
Ni 2i 0.108 0.913 0.153
O 2i 0.463 0.944 0.275
O 2i 0.262 0.123 0.001
O 2i 0.041 0.802 0.729
O 2i 0.459 0.437 0.272
O 2i 0.238 0.622 0.999
O 2i 0.037 0.306 0.724
Fe has 6 O at 1.91–2.25 Å; Cu has 2 O at 1.83–1.85 Å; Ni has 6 O at 1.99–2.18 Å.
Volume 10.51 Å³/atom. Energy +1.9 meV/atom.

S29, with 36 atoms in the cell that was calculated:
P-1; a 5.996, b 7.934, c 9.299, α 115.2, β 99.3, γ 100.9
Fe 2i 0.759 0.370 0.163
Fe 2i 0.584 0.704 0.163
Fe 2i 0.068 0.963 0.837
Cu 1f 0.500 0.000 0.500
Cu 1b 0.000 0.000 0.500
Cu 2i 0.336 0.333 0.499
Cu 2i 0.833 0.333 0.501
Ni 2i 0.254 0.363 0.154
Ni 2i 0.087 0.696 0.153
Ni 2i 0.579 0.970 0.847
O 2i 0.418 0.457 0.726
O 2i 0.075 0.539 0.272
O 2i 0.083 0.839 0.998
O 2i 0.739 0.494 0.002
O 2i 0.581 0.828 0.001
O 2i 0.412 0.874 0.274
O 2i 0.250 0.792 0.727
O 2i 0.908 0.875 0.272
O 2i 0.755 0.793 0.726
Fe has 6 O at 1.91–2.23 Å; Cu has 2 O at 1.83–1.85 Å; Ni has 6 O at 1.99–2.18 Å.
Volume 10.51 Å³/atom. Energy +2.0 meV/atom.

S30, with 48 atoms in the cell that was calculated:
P1; a 5.995, b 9.302, c 10.219, α 64.1, β 81.6, γ 80.7
Fe 0.199 0.267 0.403
Fe 0.533 0.996 0.349
Fe 0.282 0.745 0.600
Fe 0.463 0.017 0.653
Fe 0.033 0.495 0.849
Fe 0.207 0.767 0.904
Fe 0.782 0.246 0.100
Fe 0.947 0.518 0.154
Cu 0.370 0.880 0.127
Cu 0.869 0.883 0.126
Cu 0.119 0.633 0.377
Cu 0.617 0.631 0.377
Cu 0.868 0.381 0.627
Cu 0.370 0.381 0.626
Cu 0.621 0.132 0.877
Cu 0.119 0.131 0.876
Ni 0.706 0.263 0.399
Ni 0.033 0.001 0.355
Ni 0.956 0.013 0.648
Ni 0.782 0.750 0.605
Ni 0.706 0.763 0.898
Ni 0.532 0.501 0.855
Ni 0.455 0.512 0.148
Ni 0.283 0.250 0.104
O 0.482 0.761 0.748
O 0.929 0.250 0.531
O 0.315 0.012 0.222
O 0.995 0.261 0.249
O 0.421 0.248 0.533
O 0.810 0.016 0.220
O 0.005 0.752 0.755
O 0.676 0.000 0.782
O 0.253 0.008 0.500
O 0.732 0.006 0.502
O 0.181 0.998 0.782
O 0.558 0.764 0.470
O 0.756 0.501 0.005
O 0.424 0.749 0.031
O 0.814 0.513 0.723
O 0.311 0.514 0.720
O 0.929 0.749 0.033
O 0.064 0.764 0.472
O 0.494 0.252 0.254
O 0.172 0.498 0.283
O 0.565 0.264 0.972
O 0.233 0.512 0.998
O 0.676 0.500 0.281
O 0.059 0.264 0.970
Fe has 6 O at 1.91–2.19 Å; Cu has 2 O at 1.83–1.85 Å; Ni has 6 O at 1.99–2.19 Å.
Volume 10.51 Å³/atom. Energy +2.0 meV/atom.

S31, with 24 atoms in the cell that was calculated:
C2/c; a 16.560, b 6.000, c 5.189, α 90.0, β 101.9, γ 90.0
Fe 8f 0.669 0.867 0.525
Cu 4e 0.000 0.879 0.750
Cu 4e 0.000 0.625 0.250
Ni 8f 0.827 0.125 0.469
O 8f 0.614 0.880 0.823
O 8f 0.887 0.125 0.174
O 8f 0.749 0.873 0.261
Fe has 6 O at 1.91–2.25 Å; Cu has 2 O at 1.83–1.85 Å; Ni has 6 O at 1.99–2.18 Å.
Volume 10.51 Å³/atom. Energy +2.1 meV/atom.

S32, with 36 atoms in the cell that was calculated:
P1; a 5.188, b 8.798, c 9.010, α 109.9, β 90.0, γ 101.2
Fe 0.971 0.667 0.310
Fe 0.030 0.339 0.362
Fe 0.472 0.662 0.797
Fe 0.032 0.336 0.694
Fe 0.969 0.662 0.971
Fe 0.029 0.337 0.029
Cu 0.745 0.999 0.415
Cu 0.252 0.003 0.250
Cu 0.748 0.999 0.748
Cu 0.254 0.002 0.584
Cu 0.744 0.998 0.082
Cu 0.252 0.003 0.918
Ni 0.532 0.349 0.199
Ni 0.469 0.654 0.466
Ni 0.533 0.348 0.532
Ni 0.969 0.656 0.634
Ni 0.532 0.348 0.865
Ni 0.466 0.652 0.134
O 0.827 0.225 0.158
O 0.176 0.776 0.507
O 0.234 0.499 0.248
O 0.764 0.500 0.412
O 0.675 0.773 0.338
O 0.322 0.230 0.326
O 0.829 0.227 0.492
O 0.178 0.775 0.845
O 0.246 0.499 0.589
O 0.753 0.503 0.755
O 0.672 0.773 0.674
O 0.324 0.228 0.659
O 0.830 0.227 0.825
O 0.170 0.775 0.174
O 0.237 0.501 0.913
O 0.766 0.502 0.082
O 0.671 0.770 0.003
O 0.323 0.230 0.993
Fe has 6 O at 1.90–2.21 Å; Cu has 2 O at 1.83–1.85 Å; Ni has 6 O at 1.98–2.20 Å.
Volume 10.51 Å³/atom. Energy +2.1 meV/atom.

S214, with 36 atoms in the cell that was calculated:
Cm; a 48.717, b 2.998, c 5.180, α 90.0, β 92.1, γ 90.0
Fe 2a 0.444 0.000 0.618
Fe 2a 0.389 0.500 0.101
Fe 2a 0.277 0.000 0.567
Fe 2a 0.223 0.500 0.721
Fe 2a 0.111 0.000 0.846
Fe 2a 0.056 0.500 0.999
Cu 2a 0.001 0.500 0.313
Cu 2a 0.000 0.000 0.807
Cu 2a 0.333 0.000 0.252
Cu 2a 0.333 0.500 0.757
Cu 2a 0.167 0.500 0.038
Cu 2a 0.166 0.000 0.529
Ni 2a 0.390 0.000 0.608
Ni 2a 0.443 0.500 0.126
Ni 2a 0.225 0.000 0.219
Ni 2a 0.275 0.500 0.070
Ni 2a 0.058 0.000 0.497
Ni 2a 0.109 0.500 0.348
O 2a 0.417 0.500 0.450
O 2a 0.416 0.000 0.951
O 2a 0.463 0.000 0.302
O 2a 0.371 0.000 0.261
O 2a 0.371 0.500 0.771
O 2a 0.462 0.500 0.792
O 2a 0.250 0.500 0.409
O 2a 0.205 0.500 0.044
O 2a 0.295 0.000 0.246
O 2a 0.250 0.000 0.879
O 2a 0.204 0.000 0.548
O 2a 0.295 0.500 0.741
O 2a 0.084 0.500 0.688
O 2a 0.038 0.500 0.321
O 2a 0.129 0.500 0.020
O 2a 0.083 0.000 0.157
O 2a 0.038 0.000 0.826
O 2a 0.129 0.000 0.523
Fe has 6 O at 1.91–2.22 Å; Cu has 2 O at 1.83–1.85 Å; Ni has 6 O at 1.98–2.18 Å.
Volume 10.50 Å³/atom. Energy +8.2 meV/atom.
By those neighbours, the Fe polyhedra share corners and edges with one another and form chains and sheets; no two Cu share an anion; the Ni polyhedra share corners and edges with one another and form chains and sheets. All the bonds between cations and anions together form a three-dimensional network.

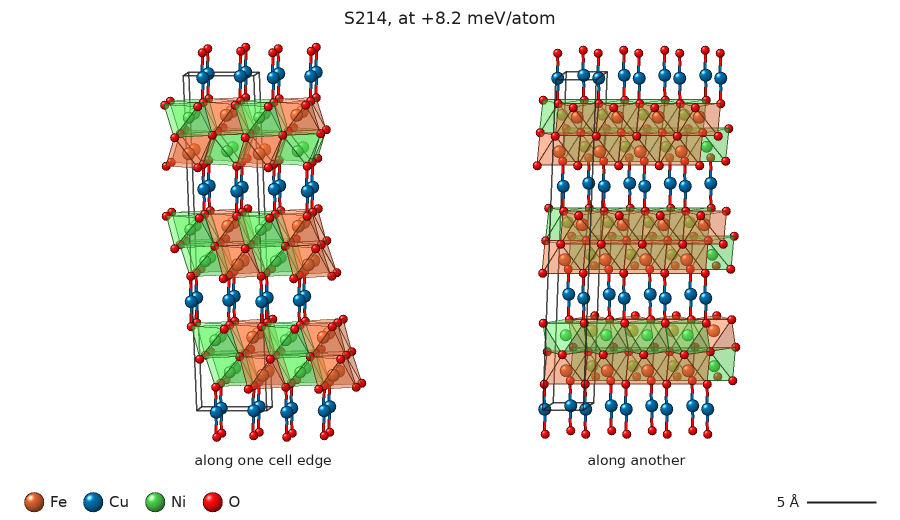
S214, at +8.2 meV/atom, seen along one cell edge (left) and along another (right), with its smallest cell outlined. Polyhedra are drawn round Fe and Ni where four to nine neighbours enclose it.

S252, with 48 atoms in the cell that was calculated:
P1; a 2.995, b 5.194, c 32.230, α 92.8, β 92.6, γ 90.0
Fe 0.157 0.887 0.675
Fe 0.324 0.511 0.998
Fe 0.750 0.099 0.830
Fe 0.830 0.011 0.998
Fe 0.412 0.898 0.172
Fe 0.072 0.498 0.501
Fe 0.987 0.110 0.327
Fe 0.572 0.998 0.501
Cu 0.529 0.804 0.911
Cu 0.615 0.691 0.589
Cu 0.525 0.306 0.912
Cu 0.115 0.192 0.590
Cu 0.029 0.805 0.411
Cu 0.871 0.703 0.086
Cu 0.529 0.305 0.412
Cu 0.369 0.203 0.087
Ni 0.226 0.600 0.827
Ni 0.694 0.740 0.753
Ni 0.658 0.385 0.677
Ni 0.195 0.245 0.752
Ni 0.486 0.611 0.325
Ni 0.950 0.752 0.250
Ni 0.913 0.397 0.174
Ni 0.449 0.257 0.249
O 0.715 0.412 0.788
O 0.737 0.782 0.858
O 0.643 0.713 0.647
O 0.177 0.573 0.716
O 0.321 0.832 0.965
O 0.587 0.674 0.533
O 0.209 0.929 0.789
O 0.265 0.274 0.858
O 0.143 0.205 0.647
O 0.676 0.056 0.715
O 0.801 0.332 0.965
O 0.088 0.175 0.533
O 0.967 0.424 0.285
O 0.001 0.792 0.354
O 0.898 0.725 0.144
O 0.432 0.584 0.213
O 0.056 0.822 0.469
O 0.844 0.686 0.029
O 0.467 0.940 0.286
O 0.501 0.283 0.355
O 0.398 0.216 0.144
O 0.931 0.068 0.212
O 0.556 0.322 0.469
O 0.341 0.187 0.030
Fe has 6 O at 1.92–2.19 Å; Cu has 2 O at 1.83–1.87 Å; Ni has 6 O at 1.99–2.17 Å.
Volume 10.42 Å³/atom. Energy +9.2 meV/atom.
By those neighbours, the Fe polyhedra share edges with one another and form chains and sheets; no two Cu share an anion; the Ni polyhedra share corners and edges with one another and form sheets. All the bonds between cations and anions together form a three-dimensional network.

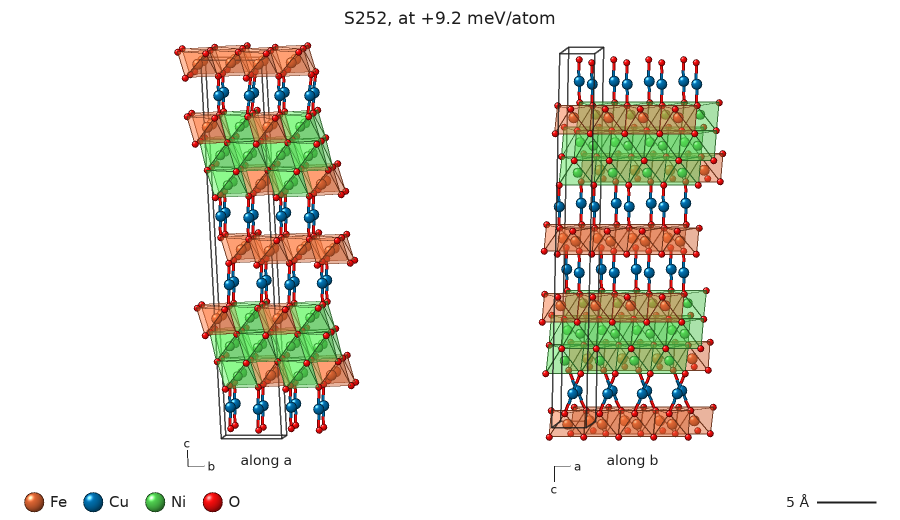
S252, at +9.2 meV/atom, seen along a (left) and along b (right), with its conventional cell outlined. Polyhedra are drawn round Fe and Ni.

S313, with 24 atoms in the cell that was calculated:
Cm; a 32.612, b 2.991, c 5.162, α 90.0, β 93.0, γ 90.0
Fe 2a 0.312 0.500 0.891
Fe 2a 0.484 0.000 0.450
Fe 2a 0.156 0.500 0.171
Fe 2a 0.484 0.500 0.949
Cu 2a 0.072 0.500 0.811
Cu 2a 0.396 0.500 0.588
Cu 2a 0.072 0.000 0.313
Cu 2a 0.396 0.000 0.086
Ni 2a 0.158 0.000 0.673
Ni 2a 0.232 0.500 0.862
Ni 2a 0.310 0.000 0.392
Ni 2a 0.234 0.000 0.362
O 2a 0.197 0.500 0.510
O 2a 0.129 0.500 0.834
O 2a 0.339 0.500 0.573
O 2a 0.270 0.000 0.717
O 2a 0.016 0.500 0.793
O 2a 0.452 0.500 0.606
O 2a 0.196 0.000 0.024
O 2a 0.128 0.000 0.326
O 2a 0.340 0.000 0.063
O 2a 0.270 0.500 0.201
O 2a 0.016 0.000 0.294
O 2a 0.453 0.000 0.106
Fe has 6 O at 1.91–2.19 Å; Cu has 2 O at 1.83–1.84 Å; Ni has 6 O at 1.98–2.18 Å.
Volume 10.48 Å³/atom. Energy +11.7 meV/atom.
By those neighbours, the Fe polyhedra share edges with one another and form chains and sheets; no two Cu share an anion; the Ni polyhedra share corners, edges and faces with one another and form sheets. All the bonds between cations and anions together form a three-dimensional network.

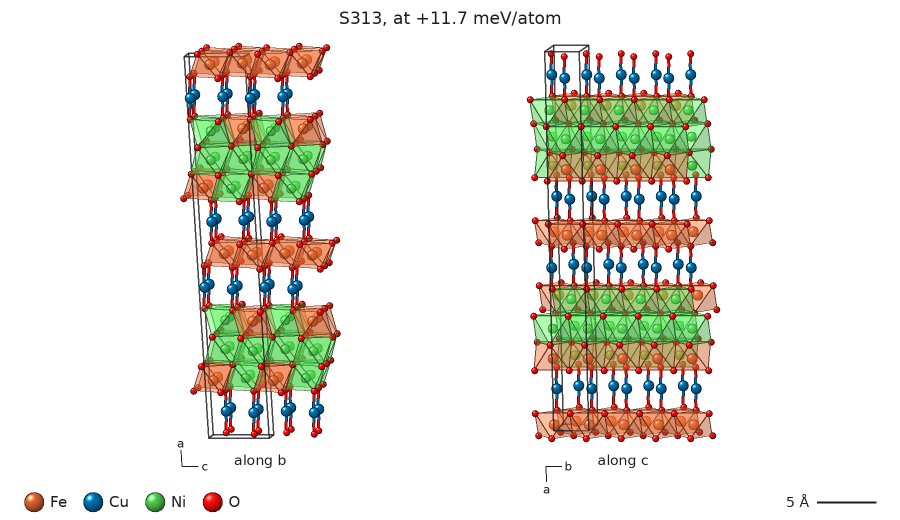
S313, at +11.7 meV/atom, seen along b (left) and along c (right), with its conventional cell outlined. Polyhedra are drawn round Fe and Ni.

S337, with 36 atoms in the cell that was calculated:
C2; a 48.104, b 2.998, c 5.209, α 90.0, β 90.3, γ 90.0
Fe 4c 0.110 0.543 0.246
Fe 4c 0.222 0.043 0.412
Fe 4c 0.446 0.528 0.929
Cu 4c 0.166 0.543 0.583
Cu 4c 0.166 0.044 0.075
Cu 4c 0.499 0.798 0.252
Ni 4c 0.224 0.544 0.915
Ni 4c 0.107 0.044 0.744
Ni 4c 0.057 0.549 0.573
O 4c 0.082 0.041 0.393
O 4c 0.204 0.543 0.579
O 4c 0.127 0.543 0.576
O 4c 0.250 0.544 0.266
O 4c 0.205 0.044 0.083
O 4c 0.128 0.044 0.080
O 4c 0.418 0.046 0.076
O 4c 0.036 0.527 0.239
O 4c 0.464 0.554 0.257
Fe has 6 O at 1.91–2.18 Å; Cu has 2 O at 1.83–1.87 Å; Ni has 6 O at 1.98–2.19 Å.
Volume 10.43 Å³/atom. Energy +13.1 meV/atom.
By those neighbours, the Fe polyhedra share edges with one another and form chains; no two Cu share an anion; the Ni polyhedra share edges with one another and form chains. All the bonds between cations and anions together form a three-dimensional network.

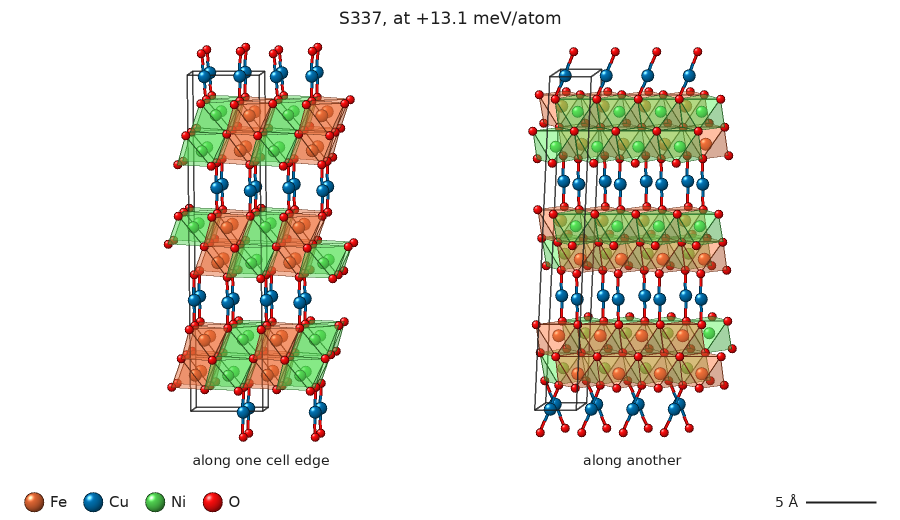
S337, at +13.1 meV/atom, seen along one cell edge (left) and along another (right), with its smallest cell outlined. Polyhedra are drawn round Fe and Ni where four to nine neighbours enclose it.

The lowest state's formation energy from the elements is -1.253 eV per atom. It lies at +15.6 meV/atom against the lowest mixture of the competing phases that were tried. At 0 K in this potential, FeCuNiO3 is unstable against decomposition into NiO, Fe2NiO4 and Cu2O. In this potential, at 100, 200, 300, 450, 600 and 750 K FeCuNiO3 is unstable, and would split into Cu2O, Fe2NiO4 and NiO; at 900 K it is within 5 meV/atom of Cu2O, Fe2NiO4 and NiO, which is taken as too close to call.
